# Thermoelectric transport: MnAsTe4F, polymorph S4

The bands are VASP's, in r²SCAN, with a Hubbard U where the polymorph has one.

The nominal charges in MnAsTe4F are Mn +4, As +5, Te -2 and F -1.

## Thermoelectric transport in MnAsTe4F (S4)

The values are those of state S3, which stands for the polymorph. The bands, and any rates of scattering, are those of the calculation of the carriers.

### From the bands alone

The Seebeck coefficient S is the mean entropy that a carrier takes with it, over its charge. It depends on how the time between collisions changes with energy, and not on its size, so with few carriers, all of one kind, the bands nearly settle it. Rigid bands are filled to each doping. Two simple models show how much it hangs on the scattering: one time for all carriers, and a rate in proportion to the density of states, as sound waves give. σ/τ is the conductivity for each second of that one time. A mean S is tr(σS)/tr σ, in which each direction counts by its conductivity, so off-diagonal terms can put it outside the three entries shown. The second model's rate can turn the sign of S, which is that model's doing and no prediction. Where heat excites about as many carriers as the doping gives, electrons and holes cancel in S, which then hangs on the gap and on the ratio of their times.

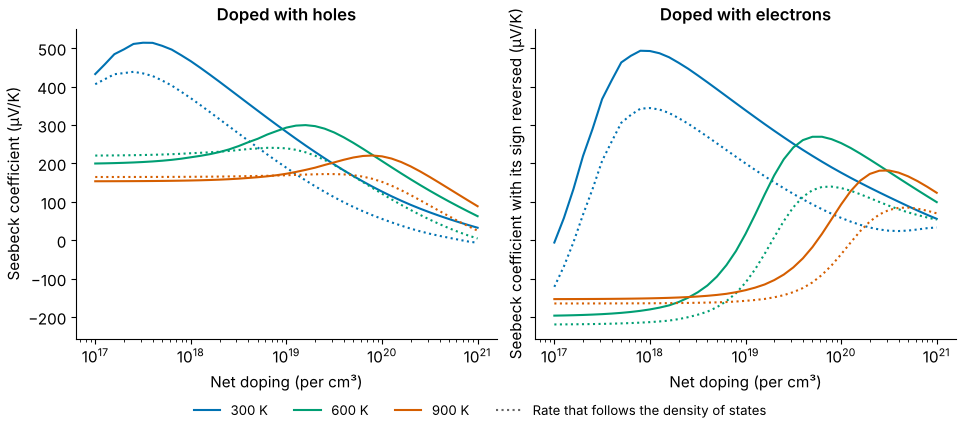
The Seebeck coefficient of MnAsTe4F (S4) from its bands alone, for grains side by side. Solid lines give every carrier the same time between collisions, and dotted ones a rate of scattering in proportion to the density of states.

With holes, BoltzTraP2's sums give the following, with S in μV/K:

| T (K) | Net doping per cm³ | Fermi level into the band (eV) | S xx | S yy | S zz | Mean S | Mean S in the second model | σ/τ (S/(m s)) |
| --- | --- | --- | --- | --- | --- | --- | --- | --- |
| 300 | 10¹⁷ | −0.116 | +294 | +513 | +342 | +433 | +406 | 3.03×10¹⁶ |
| 300 | 3×10¹⁷ | −0.097 | +493 | +568 | +487 | +514 | +436 | 5.48×10¹⁶ |
| 300 | 10¹⁸ | −0.068 | +503 | +513 | +468 | +466 | +370 | 1.61×10¹⁷ |
| 300 | 3×10¹⁸ | −0.039 | +422 | +424 | +385 | +379 | +282 | 4.74×10¹⁷ |
| 300 | 10¹⁹ | −0.005 | +322 | +323 | +287 | +282 | +189 | 1.55×10¹⁸ |
| 300 | 3×10¹⁹ | +0.030 | +232 | +232 | +203 | +201 | +115 | 4.46×10¹⁸ |
| 300 | 10²⁰ | +0.081 | +142 | +142 | +126 | +127 | +56 | 1.34×10¹⁹ |
| 300 | 3×10²⁰ | +0.147 | +80 | +80 | +79 | +75 | +18 | 3.28×10¹⁹ |
| 300 | 10²¹ | +0.254 | +29 | +37 | +48 | +33 | −7 | 7.08×10¹⁹ |
| 600 | 10¹⁷ | −0.114 | +149 | +284 | +113 | +200 | +220 | 1.10×10¹⁸ |
| 600 | 3×10¹⁷ | −0.113 | +154 | +286 | +118 | +203 | +222 | 1.11×10¹⁸ |
| 600 | 10¹⁸ | −0.110 | +169 | +295 | +134 | +216 | +227 | 1.13×10¹⁸ |
| 600 | 3×10¹⁸ | −0.103 | +204 | +312 | +173 | +243 | +234 | 1.23×10¹⁸ |
| 600 | 10¹⁹ | −0.079 | +279 | +337 | +259 | +293 | +239 | 1.71×10¹⁸ |
| 600 | 3×10¹⁹ | −0.033 | +290 | +305 | +282 | +283 | +199 | 3.62×10¹⁸ |
| 600 | 10²⁰ | +0.037 | +215 | +220 | +215 | +206 | +121 | 1.07×10¹⁹ |
| 600 | 3×10²⁰ | +0.117 | +135 | +141 | +146 | +132 | +56 | 2.73×10¹⁹ |
| 600 | 10²¹ | +0.237 | +59 | +69 | +81 | +63 | +5 | 6.26×10¹⁹ |
| 900 | 10¹⁷ | −0.104 | +127 | +215 | +90 | +154 | +165 | 4.64×10¹⁸ |
| 900 | 3×10¹⁷ | −0.104 | +127 | +216 | +91 | +154 | +165 | 4.64×10¹⁸ |
| 900 | 10¹⁸ | −0.103 | +129 | +217 | +93 | +156 | +165 | 4.66×10¹⁸ |
| 900 | 3×10¹⁸ | −0.101 | +134 | +220 | +99 | +160 | +166 | 4.72×10¹⁸ |
| 900 | 10¹⁹ | −0.094 | +150 | +228 | +118 | +173 | +169 | 4.93×10¹⁸ |
| 900 | 3×10¹⁹ | −0.075 | +184 | +244 | +163 | +201 | +172 | 5.71×10¹⁸ |
| 900 | 10²⁰ | −0.018 | +214 | +239 | +216 | +218 | +152 | 9.61×10¹⁸ |
| 900 | 3×10²⁰ | +0.073 | +168 | +178 | +182 | +168 | +93 | 2.22×10¹⁹ |
| 900 | 10²¹ | +0.211 | +85 | +94 | +107 | +89 | +25 | 5.36×10¹⁹ |

With four different tenths of the k-points left out of the fit, the mean S at 300 K and 10¹⁹ holes per cm³ is +282.4, +282.2, +282.3 and +281.2.

With electrons, BoltzTraP2's sums give the following, with S in μV/K:

| T (K) | Net doping per cm³ | Fermi level into the band (eV) | S xx | S yy | S zz | Mean S | Mean S in the second model | σ/τ (S/(m s)) |
| --- | --- | --- | --- | --- | --- | --- | --- | --- |
| 300 | 10¹⁷ | −0.126 | −197 | +177 | −142 | +6 | +121 | 2.05×10¹⁶ |
| 300 | 3×10¹⁷ | −0.107 | −443 | −213 | −437 | −349 | −190 | 2.61×10¹⁶ |
| 300 | 10¹⁸ | −0.078 | −504 | −468 | −517 | −493 | −344 | 6.52×10¹⁶ |
| 300 | 3×10¹⁸ | −0.050 | −433 | −433 | −447 | −433 | −291 | 1.88×10¹⁷ |
| 300 | 10¹⁹ | −0.017 | −337 | −342 | −351 | −338 | −200 | 6.12×10¹⁷ |
| 300 | 3×10¹⁹ | +0.014 | −253 | −263 | −267 | −255 | −124 | 1.74×10¹⁸ |
| 300 | 10²⁰ | +0.053 | −174 | −190 | −185 | −176 | −58 | 5.10×10¹⁸ |
| 300 | 3×10²⁰ | +0.097 | −111 | −136 | −119 | −115 | −25 | 1.23×10¹⁹ |
| 300 | 10²¹ | +0.168 | −45 | −78 | −62 | −56 | −33 | 2.82×10¹⁹ |
| 600 | 10¹⁷ | −0.151 | +145 | +281 | +108 | +196 | +219 | 1.09×10¹⁸ |
| 600 | 3×10¹⁷ | −0.151 | +141 | +279 | +104 | +193 | +218 | 1.08×10¹⁸ |
| 600 | 10¹⁸ | −0.148 | +126 | +270 | +87 | +180 | +213 | 1.06×10¹⁸ |
| 600 | 3×10¹⁸ | −0.141 | +79 | +238 | +38 | +139 | +195 | 1.00×10¹⁸ |
| 600 | 10¹⁹ | −0.117 | −76 | +98 | −121 | −17 | +110 | 9.45×10¹⁷ |
| 600 | 3×10¹⁹ | −0.073 | −255 | −185 | −287 | −236 | −79 | 1.35×10¹⁸ |
| 600 | 10²⁰ | −0.009 | −248 | −265 | −269 | −253 | −136 | 3.60×10¹⁸ |
| 600 | 3×10²⁰ | +0.058 | −173 | −202 | −194 | −182 | −92 | 9.55×10¹⁸ |
| 600 | 10²¹ | +0.153 | −88 | −114 | −113 | −99 | −53 | 2.50×10¹⁹ |
| 900 | 10¹⁷ | −0.162 | +126 | +215 | +90 | +153 | +165 | 4.63×10¹⁸ |
| 900 | 3×10¹⁷ | −0.161 | +126 | +215 | +89 | +153 | +164 | 4.63×10¹⁸ |
| 900 | 10¹⁸ | −0.161 | +124 | +214 | +87 | +151 | +164 | 4.61×10¹⁸ |
| 900 | 3×10¹⁸ | −0.159 | +119 | +210 | +81 | +147 | +163 | 4.56×10¹⁸ |
| 900 | 10¹⁹ | −0.152 | +101 | +198 | +59 | +130 | +158 | 4.40×10¹⁸ |
| 900 | 3×10¹⁹ | −0.133 | +43 | +153 | −5 | +75 | +137 | 4.10×10¹⁸ |
| 900 | 10²⁰ | −0.079 | −114 | −26 | −160 | −93 | +37 | 4.38×10¹⁸ |
| 900 | 3×10²⁰ | +0.005 | −180 | −176 | −208 | −182 | −77 | 8.24×10¹⁸ |
| 900 | 10²¹ | +0.126 | −116 | −131 | −138 | −124 | −70 | 2.16×10¹⁹ |

With four different tenths of the k-points left out of the fit, the mean S at 300 K and 10¹⁹ electrons per cm³ is −332.8, −343.8, −341.8 and −334.6.

### Limits

The error bar on a Seebeck coefficient from the bands alone is its largest change when a tenth of the k-points is left out of the fit. That covers the sampling alone, and not the functional or the model. Heat excites so many carriers across this gap that a net doping of 10¹⁷ means 1.6×10¹⁷ holes or 1.6×10¹⁷ electrons per cm³ at 300 K, and the masses are for those. Spin–orbit coupling is left out of S3, though heavy elements make up much of a band edge in the run that relaxed the cell, so that side's mass is uncertain. U − J is 1.9 eV on Mn d, as fixed by matching HSE06's moment in this compound. The moments were started opposed, as in the lowest of the calculated orders that fit this cell, and the cell ended with 0.0 μB. That state is kept at every temperature. Any open shell's filling is the one in which the run settled, and wasn't compared with others. No power factor is given. Moments that heat has disordered would scatter the carriers and change their bands, which this calculation leaves out. The bands are taken as rigid, and as they are at 0 K. Whether the crystal can be doped so far, or survives these temperatures, isn't decided here.
